# The electronic properties of each polymorph of BaSr2Br3Cl3

The nominal charges in BaSr2Br3Cl3 are Ba +2, Sr +2, Br -1 and Cl -1. A search with a learned interatomic potential found its low states, of which a few were chosen to stand for the rest. The states were relaxed in DFT (VASP 6.6.1, r²SCAN+rVV10, PAW, a cutoff of 600 eV, no spin-orbit coupling and no U), keeping their symmetry. They were picked by the potential's energies, as the lowest states of the close polymorphs and of some unlike ones, with samples of the orderings, so some low states are left out. The relaxations used a coarser k-mesh than the final energies and bands. A structure is given by its space group, its conventional cell in Å and degrees, and one atom of each site, with its Wyckoff position and fractional coordinates. Wave vectors and meshes refer to the primitive cell that was calculated, which isn't always the one printed. An atom's neighbours are those within 1.2 times the distance of its nearest, with each distance scaled by the two atoms' covalent radii, and any within the sum of those radii.

The states, with their space group (at a looser tolerance than in the listed structures), their energy in meV per atom above the lowest in DFT and in the learned potential, their volume in Å³/atom, and their r²SCAN+rVV10 gap in eV:
F1-1 (one ordering of polymorph F1), P-1: 0.0, 0.0, 28.38, 5.03 (7.07 in the hybrid)
F1-22 (an ordering of polymorph F1), P1: +0.7, +0.7, 28.38, 5.04 (7.09 in the hybrid)
F2-1 (one ordering of polymorph F2), P21/m: +3.5, +4.0, 28.29, 4.82 (6.87 in the hybrid)
F3-1 (one ordering of polymorph F3), P-6: +4.8, +5.2, 28.11, 4.67 (6.71 in the hybrid)
F2-9 (an ordering of polymorph F2), P21/m: +6.7, +6.9, 28.34, 4.99 (7.04 in the hybrid)
F3-11 (an ordering of polymorph F3), P1: +6.8, +7.2, 28.15, 4.69 (6.72 in the hybrid)
F1-100 (an ordering of polymorph F1), P1: +7.4, +7.2, 28.47, 5.06 (7.10 in the hybrid)
F1-552 (an ordering of polymorph F1), P1: +13.8, +13.1, 28.60, 5.08 (7.12 in the hybrid)
F4-1 (one ordering of polymorph F4), P21/m: +14.5, +14.1, 28.58, 4.96 (6.99 in the hybrid)
F2-160 (an ordering of polymorph F2), P1: +14.7, +14.9, 28.41, 4.76 (6.80 in the hybrid)
F3-223 (an ordering of polymorph F3), P1: +16.5, +16.6, 28.33, 4.68 (6.69 in the hybrid)
F3-307 (an ordering of polymorph F3), P1: +20.7, +20.5, 28.37, 4.54 (6.53 in the hybrid)
F2-269 (an ordering of polymorph F2), P1: +20.7, +20.9, 28.45, 4.71 (6.75 in the hybrid)
F1-1030 (an ordering of polymorph F1), P1: +22.8, +21.9, 28.73, 5.03 (7.05 in the hybrid)
F2-404 (an ordering of polymorph F2), P1: +26.0, +25.9, 28.58, 4.74 (6.76 in the hybrid)
F3-484 (an ordering of polymorph F3), P1: +26.2, +25.9, 28.43, 4.57 (6.57 in the hybrid)
F3-547 (an ordering of polymorph F3), P1: +27.8, +27.4, 28.48, 4.47 (6.46 in the hybrid)
F2-446 (an ordering of polymorph F2), P1: +28.2, +28.0, 28.56, 4.80 (6.83 in the hybrid)
F1-1777 (an ordering of polymorph F1), P1: +31.0, +30.1, 28.74, 4.92 (6.94 in the hybrid)
S1433 (an ordered state), P1: +35.2, +32.7, 29.48, 5.30 (7.34 in the hybrid)
F4-553 (an ordering of polymorph F4), P1: +38.2, +36.7, 28.97, 5.01 (7.05 in the hybrid)
S1540 (an ordered state), P4/nmm: +40.9, +39.9, 29.26, 4.68 (6.67 in the hybrid)
S1489 (an ordered state of polymorph S1468), P1: +41.2, +36.0, 30.48, 5.27 (7.19 in the hybrid)
F1-SQS (a special quasirandom structure of polymorph F1), P1: +43.4, +41.4, 29.13, 5.09 (7.12 in the hybrid)
The hybrid's share of exact exchange is 1/ε∞. For F2-1, F3-1, F4-1, F3-484, F2-404, S1433, S1489, F4-553, S1540, F2-160, F2-9, F2-269, F2-446, F3-223, F3-11, F3-307 and F3-547 it was taken from another low structure's ε∞. Any other ordering takes its framework's.

The polymorphs in DFT, with the static energy of the lowest state calculated for each, in meV per atom above the lowest of all and then against the competing mixture:
F1: 0.0, +5.3
F2: +3.5, +8.8
F3: +4.8, +10.1
F4: +14.5, +19.8
S1433: +35.2, +40.5
S1540: +40.9, +46.2
S1468: +41.2, +46.6
Of the potential's leading polymorphs, S1443 has no DFT result.
In static DFT BaSr2Br3Cl3 lies 5.3 meV/atom above BaBrCl and SrBrCl, which are DFT's lowest mixture of the solids that the potential put in a mixture at any temperature. With the potential's free energies shifted by DFT, the lowest polymorph with DFT and its free energy above the products in meV per atom are F1 at +4.2 at 100 K, F1 at +0.7 at 300 K, F1 at -2.3 at 450 K, F1 at -6.4 at 600 K and F1 at -19.2 at 900 K. On that basis, at 100, 300 and 450 K BaSr2Br3Cl3 is within 5 meV/atom of BaBrCl and SrBrCl, which is taken as too close to call; at 600 and 900 K it would not split into BaBrCl and SrBrCl.

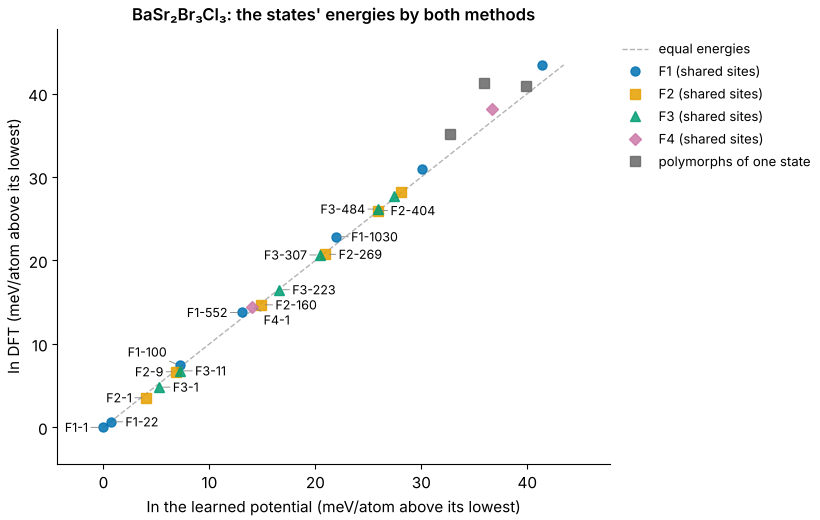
The static energies of the 24 states relaxed in r²SCAN+rVV10 against the learned potential's, by polymorph. Both put F1-1 lowest. After a common shift the two differ by 1.2 meV/atom, as a root mean square.

## Each polymorph's properties

Each polymorph has its own properties, averaged over its own orderings and no others. An ordering's share is the potential's, for all the orderings that it stands for, times the Boltzmann factor of what DFT changes in the energy of its cell. Where one ordering's DFT energy is rough, its polymorph keeps the potential's shares, and DFT moves no weight. An error of 1 meV per atom in a large cell is several kT, so DFT's shares can fall on one ordering by chance, and the average under the potential's own shares follows in brackets. The spread is that over the orderings. The polymorphs' properties are for static structures, with no thermal expansion and no shift of the gap by vibrations.

Polymorph F1 at 100 K: F1-22 70%, F1-1 30%. That is 1.7 effective orderings, and DFT moved 3.4% of the weight.
volume: 28.38 Å³/atom, spread 0.00 (28.38)
r²SCAN+rVV10 gap: 5.039 eV, spread 0.007 (5.039)
r²SCAN+rVV10 direct gap: 5.039 eV, spread 0.007 (5.039)
gap in the hybrid: 7.084 eV, spread 0.007 (7.083)
mean inverse hole mass: 0.89 per electron mass, spread 0.01 (0.89)
mean inverse electron mass: 1.70 per electron mass, spread 0.00 (1.70)
framework's ε∞: 3.34

Polymorph F1 at 200 K: F1-22 89%, F1-1 11%. That is 1.2 effective orderings, and DFT moved 0.8% of the weight.
volume: 28.38 Å³/atom, spread 0.00 (28.38)
r²SCAN+rVV10 gap: 5.042 eV, spread 0.005 (5.042)
r²SCAN+rVV10 direct gap: 5.042 eV, spread 0.005 (5.042)
gap in the hybrid: 7.087 eV, spread 0.005 (7.087)
mean inverse hole mass: 0.89 per electron mass, spread 0.01 (0.89)
mean inverse electron mass: 1.70 per electron mass, spread 0.00 (1.70)
framework's ε∞: 3.34

Polymorph F1 at 300 K: F1-22 92%, F1-1 7.6%. That is 1.2 effective orderings, and DFT moved 0.5% of the weight.
volume: 28.38 Å³/atom, spread 0.00 (28.38)
r²SCAN+rVV10 gap: 5.043 eV, spread 0.004 (5.043)
r²SCAN+rVV10 direct gap: 5.043 eV, spread 0.004 (5.043)
gap in the hybrid: 7.087 eV, spread 0.004 (7.087)
mean inverse hole mass: 0.89 per electron mass, spread 0.01 (0.89)
mean inverse electron mass: 1.70 per electron mass, spread 0.00 (1.70)
framework's ε∞: 3.34

Polymorph F1 at 450 K: F1-22 87%, F1-100 7.4%, F1-1 5.3%. That is 1.3 effective orderings, and DFT moved 2.3% of the weight.
volume: 28.39 Å³/atom, spread 0.03 (28.39)
r²SCAN+rVV10 gap: 5.044 eV, spread 0.006 (5.045)
r²SCAN+rVV10 direct gap: 5.044 eV, spread 0.006 (5.045)
gap in the hybrid: 7.089 eV, spread 0.005 (7.089)
mean inverse hole mass: 0.88 per electron mass, spread 0.03 (0.88)
mean inverse electron mass: 1.70 per electron mass, spread 0.01 (1.70)
framework's ε∞: 3.34

Polymorph F1 at 600 K: F1-22 61%, F1-100 31%, F1-552 4.2%, F1-1 3.1%. That is 2.1 effective orderings, and DFT moved 5.9% of the weight.
volume: 28.42 Å³/atom, spread 0.06 (28.43)
r²SCAN+rVV10 gap: 5.050 eV, spread 0.010 (5.051)
r²SCAN+rVV10 direct gap: 5.050 eV, spread 0.010 (5.051)
gap in the hybrid: 7.093 eV, spread 0.009 (7.094)
mean inverse hole mass: 0.84 per electron mass, spread 0.07 (0.83)
mean inverse electron mass: 1.69 per electron mass, spread 0.02 (1.69)
framework's ε∞: 3.34

Polymorph F1 at 750 K: F1-100 47%, F1-22 30%, F1-552 16%, F1-1030 5.2%, F1-1 1.4%. That is 3.0 effective orderings, and DFT moved 6.4% of the weight.
volume: 28.48 Å³/atom, spread 0.09 (28.49)
r²SCAN+rVV10 gap: 5.055 eV, spread 0.017 (5.055)
r²SCAN+rVV10 direct gap: 5.055 eV, spread 0.017 (5.055)
gap in the hybrid: 7.096 eV, spread 0.019 (7.096)
mean inverse hole mass: 0.77 per electron mass, spread 0.12 (0.75)
mean inverse electron mass: 1.67 per electron mass, spread 0.03 (1.67)
framework's ε∞: 3.34

Polymorph F1 at 900 K: F1-100 41%, F1-552 26%, F1-1030 16%, F1-22 12%, F1-1777 4.0%. That is 3.6 effective orderings, and DFT moved 7.2% of the weight.
volume: 28.54 Å³/atom, spread 0.12 (28.56)
r²SCAN+rVV10 gap: 5.052 eV, spread 0.031 (5.050)
r²SCAN+rVV10 direct gap: 5.052 eV, spread 0.031 (5.050)
gap in the hybrid: 7.090 eV, spread 0.038 (7.087)
mean inverse hole mass: 0.69 per electron mass, spread 0.14 (0.67)
mean inverse electron mass: 1.65 per electron mass, spread 0.03 (1.65)
framework's ε∞: 3.34

Polymorph F1 at 1050 K: F1-552 29%, F1-1030 27%, F1-100 27%, F1-1777 12%, F1-22 4.9%. That is 4.0 effective orderings, and DFT moved 5.2% of the weight.
volume: 28.60 Å³/atom, spread 0.12 (28.62)
r²SCAN+rVV10 gap: 5.039 eV, spread 0.046 (5.036)
r²SCAN+rVV10 direct gap: 5.039 eV, spread 0.046 (5.036)
gap in the hybrid: 7.074 eV, spread 0.055 (7.070)
mean inverse hole mass: 0.62 per electron mass, spread 0.15 (0.60)
mean inverse electron mass: 1.64 per electron mass, spread 0.03 (1.63)
framework's ε∞: 3.34

Polymorph F1 at 1200 K: F1-1030 34%, F1-552 25%, F1-1777 22%, F1-100 17%, F1-22 2.0%. That is 3.9 effective orderings, and DFT moved 3.8% of the weight.
volume: 28.65 Å³/atom, spread 0.11 (28.66)
r²SCAN+rVV10 gap: 5.022 eV, spread 0.057 (5.020)
r²SCAN+rVV10 direct gap: 5.022 eV, spread 0.057 (5.020)
gap in the hybrid: 7.053 eV, spread 0.066 (7.050)
mean inverse hole mass: 0.57 per electron mass, spread 0.13 (0.56)
mean inverse electron mass: 1.62 per electron mass, spread 0.03 (1.62)
framework's ε∞: 3.34

Polymorph F1 at 1500 K: F1-1777 43%, F1-1030 35%, F1-552 16%, F1-100 6.1%. That is 3.0 effective orderings, and DFT moved 1.8% of the weight.
volume: 28.70 Å³/atom, spread 0.08 (28.70)
r²SCAN+rVV10 gap: 4.992 eV, spread 0.062 (4.991)
r²SCAN+rVV10 direct gap: 4.992 eV, spread 0.062 (4.991)
gap in the hybrid: 7.018 eV, spread 0.072 (7.016)
mean inverse hole mass: 0.52 per electron mass, spread 0.10 (0.51)
mean inverse electron mass: 1.61 per electron mass, spread 0.02 (1.61)
framework's ε∞: 3.34

Polymorph F1 at 1800 K: F1-1777 58%, F1-1030 30%, F1-552 9.5%, F1-100 2.6%. That is 2.3 effective orderings, and DFT moved 0.9% of the weight.
volume: 28.72 Å³/atom, spread 0.06 (28.72)
r²SCAN+rVV10 gap: 4.972 eV, spread 0.059 (4.971)
r²SCAN+rVV10 direct gap: 4.972 eV, spread 0.059 (4.971)
gap in the hybrid: 6.994 eV, spread 0.068 (6.993)
mean inverse hole mass: 0.50 per electron mass, spread 0.07 (0.50)
mean inverse electron mass: 1.61 per electron mass, spread 0.01 (1.61)
framework's ε∞: 3.34

Polymorph F2 at 100 K: F2-1 100%. That is 1.0 effective orderings, and DFT moved 1.2% of the weight.
volume: 28.29 Å³/atom, spread 0.00 (28.29)
r²SCAN+rVV10 gap: 4.823 eV, spread 0.012 (4.825)
r²SCAN+rVV10 direct gap: 4.823 eV, spread 0.012 (4.825)
gap in the hybrid: 6.867 eV, spread 0.012 (6.870)
mean inverse hole mass: 0.98 per electron mass, spread 0.02 (0.97)
mean inverse electron mass: 1.59 per electron mass, spread 0.00 (1.59)

Polymorph F2 at 200 K: F2-1 70%, F2-9 30%. That is 1.7 effective orderings, and DFT moved 14% of the weight.
volume: 28.31 Å³/atom, spread 0.02 (28.31)
r²SCAN+rVV10 gap: 4.871 eV, spread 0.076 (4.895)
r²SCAN+rVV10 direct gap: 4.871 eV, spread 0.076 (4.895)
gap in the hybrid: 6.918 eV, spread 0.080 (6.943)
mean inverse hole mass: 0.91 per electron mass, spread 0.10 (0.88)
mean inverse electron mass: 1.58 per electron mass, spread 0.03 (1.57)

Polymorph F2 at 300 K: F2-9 71%, F2-1 28%. That is 1.7 effective orderings, and DFT moved 7.6% of the weight.
volume: 28.32 Å³/atom, spread 0.02 (28.33)
r²SCAN+rVV10 gap: 4.940 eV, spread 0.076 (4.953)
r²SCAN+rVV10 direct gap: 4.940 eV, spread 0.076 (4.953)
gap in the hybrid: 6.990 eV, spread 0.080 (7.003)
mean inverse hole mass: 0.81 per electron mass, spread 0.10 (0.79)
mean inverse electron mass: 1.55 per electron mass, spread 0.03 (1.55)

Polymorph F2 at 450 K: F2-9 79%, F2-160 13%, F2-1 7.2%. That is 1.6 effective orderings, and DFT moved 1.6% of the weight.
volume: 28.34 Å³/atom, spread 0.03 (28.34)
r²SCAN+rVV10 gap: 4.945 eV, spread 0.086 (4.947)
r²SCAN+rVV10 direct gap: 4.945 eV, spread 0.086 (4.947)
gap in the hybrid: 6.995 eV, spread 0.091 (6.997)
mean inverse hole mass: 0.74 per electron mass, spread 0.09 (0.74)
mean inverse electron mass: 1.53 per electron mass, spread 0.02 (1.53)

Polymorph F2 at 600 K: F2-9 52%, F2-160 38%, F2-269 6.8%, F2-1 2.0%. That is 2.4 effective orderings, and DFT moved 0.4% of the weight.
volume: 28.37 Å³/atom, spread 0.05 (28.38)
r²SCAN+rVV10 gap: 4.876 eV, spread 0.118 (4.876)
r²SCAN+rVV10 direct gap: 4.876 eV, spread 0.118 (4.876)
gap in the hybrid: 6.922 eV, spread 0.124 (6.922)
mean inverse hole mass: 0.66 per electron mass, spread 0.11 (0.66)
mean inverse electron mass: 1.52 per electron mass, spread 0.03 (1.52)

Polymorph F2 at 750 K: F2-160 47%, F2-9 26%, F2-269 20%, F2-404 4.4%, F2-446 2.9%. That is 3.1 effective orderings, and DFT moved 1.3% of the weight.
volume: 28.41 Å³/atom, spread 0.06 (28.41)
r²SCAN+rVV10 gap: 4.810 eV, spread 0.108 (4.809)
r²SCAN+rVV10 direct gap: 4.810 eV, spread 0.108 (4.809)
gap in the hybrid: 6.851 eV, spread 0.114 (6.851)
mean inverse hole mass: 0.60 per electron mass, spread 0.10 (0.59)
mean inverse electron mass: 1.52 per electron mass, spread 0.03 (1.52)

Polymorph F2 at 900 K: F2-160 38%, F2-269 29%, F2-9 12%, F2-446 11%, F2-404 10%. That is 3.8 effective orderings, and DFT moved 2.6% of the weight.
volume: 28.45 Å³/atom, spread 0.07 (28.45)
r²SCAN+rVV10 gap: 4.775 eV, spread 0.082 (4.775)
r²SCAN+rVV10 direct gap: 4.775 eV, spread 0.082 (4.775)
gap in the hybrid: 6.813 eV, spread 0.087 (6.812)
mean inverse hole mass: 0.55 per electron mass, spread 0.09 (0.54)
mean inverse electron mass: 1.52 per electron mass, spread 0.04 (1.52)

Polymorph F2 at 1050 K: F2-269 30%, F2-160 26%, F2-446 25%, F2-404 14%, F2-9 5.2%. That is 4.2 effective orderings, and DFT moved 3.2% of the weight.
volume: 28.48 Å³/atom, spread 0.08 (28.48)
r²SCAN+rVV10 gap: 4.764 eV, spread 0.062 (4.765)
r²SCAN+rVV10 direct gap: 4.764 eV, spread 0.062 (4.765)
gap in the hybrid: 6.800 eV, spread 0.066 (6.800)
mean inverse hole mass: 0.52 per electron mass, spread 0.08 (0.51)
mean inverse electron mass: 1.51 per electron mass, spread 0.04 (1.51)

Polymorph F2 at 1200 K: F2-446 40%, F2-269 26%, F2-160 16%, F2-404 15%, F2-9 2.4%. That is 3.6 effective orderings, and DFT moved 2.9% of the weight.
volume: 28.50 Å³/atom, spread 0.07 (28.51)
r²SCAN+rVV10 gap: 4.766 eV, spread 0.051 (4.767)
r²SCAN+rVV10 direct gap: 4.766 eV, spread 0.051 (4.767)
gap in the hybrid: 6.799 eV, spread 0.052 (6.801)
mean inverse hole mass: 0.49 per electron mass, spread 0.06 (0.49)
mean inverse electron mass: 1.51 per electron mass, spread 0.04 (1.51)

Polymorph F2 at 1500 K: F2-446 65%, F2-269 16%, F2-404 13%, F2-160 6.5%. That is 2.2 effective orderings, and DFT moved 1.7% of the weight.
volume: 28.53 Å³/atom, spread 0.06 (28.54)
r²SCAN+rVV10 gap: 4.777 eV, spread 0.039 (4.778)
r²SCAN+rVV10 direct gap: 4.777 eV, spread 0.039 (4.778)
gap in the hybrid: 6.809 eV, spread 0.040 (6.810)
mean inverse hole mass: 0.47 per electron mass, spread 0.05 (0.47)
mean inverse electron mass: 1.51 per electron mass, spread 0.03 (1.50)

Polymorph F2 at 1800 K: F2-446 79%, F2-269 9.3%, F2-404 9.0%, F2-160 2.9%. That is 1.6 effective orderings, and DFT moved 0.9% of the weight.
volume: 28.55 Å³/atom, spread 0.04 (28.55)
r²SCAN+rVV10 gap: 4.786 eV, spread 0.031 (4.786)
r²SCAN+rVV10 direct gap: 4.786 eV, spread 0.031 (4.786)
gap in the hybrid: 6.818 eV, spread 0.032 (6.818)
mean inverse hole mass: 0.47 per electron mass, spread 0.03 (0.47)
mean inverse electron mass: 1.50 per electron mass, spread 0.02 (1.50)

Polymorph F3 at 100 K: F3-1 92%, F3-11 8.5%. That is 1.2 effective orderings, and DFT moved 0.3% of the weight.
volume: 28.12 Å³/atom, spread 0.01 (28.12)
r²SCAN+rVV10 gap: 4.675 eV, spread 0.004 (4.675)
r²SCAN+rVV10 direct gap: 4.675 eV, spread 0.004 (4.675)
gap in the hybrid: 6.708 eV, spread 0.005 (6.708)
mean inverse hole mass: 0.95 per electron mass, spread 0.02 (0.95)
mean inverse electron mass: 1.83 per electron mass, spread 0.00 (1.83)

Polymorph F3 at 200 K: F3-11 63%, F3-1 37%. That is 1.9 effective orderings, and DFT moved 0.5% of the weight.
volume: 28.14 Å³/atom, spread 0.02 (28.14)
r²SCAN+rVV10 gap: 4.683 eV, spread 0.008 (4.683)
r²SCAN+rVV10 direct gap: 4.683 eV, spread 0.008 (4.683)
gap in the hybrid: 6.718 eV, spread 0.009 (6.718)
mean inverse hole mass: 0.91 per electron mass, spread 0.04 (0.91)
mean inverse electron mass: 1.83 per electron mass, spread 0.00 (1.83)

Polymorph F3 at 300 K: F3-11 84%, F3-1 15%, F3-223 1.1%. That is 1.4 effective orderings, and DFT moved 0.7% of the weight.
volume: 28.15 Å³/atom, spread 0.02 (28.15)
r²SCAN+rVV10 gap: 4.687 eV, spread 0.006 (4.687)
r²SCAN+rVV10 direct gap: 4.687 eV, spread 0.006 (4.687)
gap in the hybrid: 6.722 eV, spread 0.007 (6.721)
mean inverse hole mass: 0.89 per electron mass, spread 0.05 (0.89)
mean inverse electron mass: 1.83 per electron mass, spread 0.01 (1.83)

Polymorph F3 at 450 K: F3-11 77%, F3-223 17%, F3-1 4.9%, F3-307 1.0%. That is 1.6 effective orderings, and DFT moved 5.4% of the weight.
volume: 28.18 Å³/atom, spread 0.07 (28.19)
r²SCAN+rVV10 gap: 4.685 eV, spread 0.017 (4.684)
r²SCAN+rVV10 direct gap: 4.685 eV, spread 0.015 (4.684)
gap in the hybrid: 6.716 eV, spread 0.024 (6.713)
mean inverse hole mass: 0.81 per electron mass, spread 0.17 (0.78)
mean inverse electron mass: 1.82 per electron mass, spread 0.02 (1.82)

Polymorph F3 at 600 K: F3-11 45%, F3-223 40%, F3-307 11%, F3-484 2.6%, F3-1 1.4%. That is 2.7 effective orderings, and DFT moved 7.1% of the weight.
volume: 28.25 Å³/atom, spread 0.10 (28.27)
r²SCAN+rVV10 gap: 4.664 eV, spread 0.052 (4.657)
r²SCAN+rVV10 direct gap: 4.666 eV, spread 0.047 (4.660)
gap in the hybrid: 6.684 eV, spread 0.065 (6.675)
mean inverse hole mass: 0.62 per electron mass, spread 0.25 (0.59)
mean inverse electron mass: 1.80 per electron mass, spread 0.03 (1.80)

Polymorph F3 at 750 K: F3-223 39%, F3-307 24%, F3-11 19%, F3-484 11%, F3-547 7.4%. That is 3.9 effective orderings, and DFT moved 5.5% of the weight.
volume: 28.32 Å³/atom, spread 0.10 (28.34)
r²SCAN+rVV10 gap: 4.620 eV, spread 0.077 (4.611)
r²SCAN+rVV10 direct gap: 4.626 eV, spread 0.070 (4.618)
gap in the hybrid: 6.629 eV, spread 0.090 (6.619)
mean inverse hole mass: 0.46 per electron mass, spread 0.23 (0.43)
mean inverse electron mass: 1.79 per electron mass, spread 0.03 (1.79)

Polymorph F3 at 900 K: F3-307 27%, F3-223 26%, F3-547 21%, F3-484 19%, F3-11 7.2%. That is 4.4 effective orderings, and DFT moved 3.9% of the weight.
volume: 28.38 Å³/atom, spread 0.08 (28.38)
r²SCAN+rVV10 gap: 4.577 eV, spread 0.081 (4.571)
r²SCAN+rVV10 direct gap: 4.588 eV, spread 0.074 (4.582)
gap in the hybrid: 6.580 eV, spread 0.091 (6.572)
mean inverse hole mass: 0.36 per electron mass, spread 0.17 (0.35)
mean inverse electron mass: 1.78 per electron mass, spread 0.03 (1.78)

Polymorph F3 at 1050 K: F3-547 36%, F3-307 23%, F3-484 22%, F3-223 16%, F3-11 2.9%. That is 3.9 effective orderings, and DFT moved 2.5% of the weight.
volume: 28.41 Å³/atom, spread 0.07 (28.41)
r²SCAN+rVV10 gap: 4.546 eV, spread 0.076 (4.542)
r²SCAN+rVV10 direct gap: 4.560 eV, spread 0.070 (4.556)
gap in the hybrid: 6.546 eV, spread 0.083 (6.541)
mean inverse hole mass: 0.32 per electron mass, spread 0.12 (0.31)
mean inverse electron mass: 1.77 per electron mass, spread 0.03 (1.77)

Polymorph F3 at 1200 K: F3-547 50%, F3-484 21%, F3-307 18%, F3-223 10%, F3-11 1.3%. That is 3.0 effective orderings, and DFT moved 1.7% of the weight.
volume: 28.43 Å³/atom, spread 0.06 (28.43)
r²SCAN+rVV10 gap: 4.525 eV, spread 0.069 (4.522)
r²SCAN+rVV10 direct gap: 4.541 eV, spread 0.064 (4.539)
gap in the hybrid: 6.523 eV, spread 0.074 (6.520)
mean inverse hole mass: 0.30 per electron mass, spread 0.09 (0.29)
mean inverse electron mass: 1.76 per electron mass, spread 0.03 (1.76)

Polymorph F3 at 1500 K: F3-547 69%, F3-484 16%, F3-307 11%, F3-223 4.0%. That is 2.0 effective orderings, and DFT moved 0.8% of the weight.
volume: 28.45 Å³/atom, spread 0.05 (28.45)
r²SCAN+rVV10 gap: 4.500 eV, spread 0.056 (4.499)
r²SCAN+rVV10 direct gap: 4.519 eV, spread 0.052 (4.518)
gap in the hybrid: 6.498 eV, spread 0.058 (6.497)
mean inverse hole mass: 0.28 per electron mass, spread 0.05 (0.28)
mean inverse electron mass: 1.75 per electron mass, spread 0.03 (1.75)

Polymorph F3 at 1800 K: F3-547 79%, F3-484 12%, F3-307 6.5%, F3-223 1.9%. That is 1.5 effective orderings, and DFT moved 0.5% of the weight.
volume: 28.46 Å³/atom, spread 0.04 (28.46)
r²SCAN+rVV10 gap: 4.488 eV, spread 0.046 (4.487)
r²SCAN+rVV10 direct gap: 4.508 eV, spread 0.043 (4.507)
gap in the hybrid: 6.486 eV, spread 0.046 (6.485)
mean inverse hole mass: 0.28 per electron mass, spread 0.03 (0.28)
mean inverse electron mass: 1.74 per electron mass, spread 0.03 (1.74)

Polymorph F4 at 100 K: F4-1 100%. That is 1.0 effective orderings, and the weights are the potential's.
volume: 28.58 Å³/atom
r²SCAN+rVV10 gap: 4.962 eV
r²SCAN+rVV10 direct gap: 4.962 eV
gap in the hybrid: 6.994 eV
mean inverse hole mass: 0.92 per electron mass
mean inverse electron mass: 1.67 per electron mass

Polymorph F4 at 200 K: F4-1 100%. That is 1.0 effective orderings, and the weights are the potential's.
volume: 28.58 Å³/atom
r²SCAN+rVV10 gap: 4.962 eV
r²SCAN+rVV10 direct gap: 4.962 eV
gap in the hybrid: 6.994 eV
mean inverse hole mass: 0.92 per electron mass
mean inverse electron mass: 1.67 per electron mass

Polymorph F4 at 300 K: F4-1 100%. That is 1.0 effective orderings, and the weights are the potential's.
volume: 28.58 Å³/atom, spread 0.00 (28.58)
r²SCAN+rVV10 gap: 4.962 eV, spread 0.000 (4.962)
r²SCAN+rVV10 direct gap: 4.962 eV, spread 0.000 (4.962)
gap in the hybrid: 6.994 eV, spread 0.000 (6.994)
mean inverse hole mass: 0.92 per electron mass, spread 0.00 (0.92)
mean inverse electron mass: 1.67 per electron mass, spread 0.00 (1.67)

Polymorph F4 at 450 K: F4-1 100%. That is 1.0 effective orderings, and DFT moved 0.4% of the weight.
volume: 28.58 Å³/atom, spread 0.02 (28.58)
r²SCAN+rVV10 gap: 4.962 eV, spread 0.003 (4.963)
r²SCAN+rVV10 direct gap: 4.962 eV, spread 0.003 (4.963)
gap in the hybrid: 6.994 eV, spread 0.003 (6.995)
mean inverse hole mass: 0.92 per electron mass, spread 0.03 (0.92)
mean inverse electron mass: 1.67 per electron mass, spread 0.00 (1.67)

Polymorph F4 at 600 K: F4-1 96%, F4-553 4.4%. That is 1.1 effective orderings, and DFT moved 4.5% of the weight.
volume: 28.59 Å³/atom, spread 0.08 (28.61)
r²SCAN+rVV10 gap: 4.964 eV, spread 0.010 (4.967)
r²SCAN+rVV10 direct gap: 4.965 eV, spread 0.010 (4.967)
gap in the hybrid: 6.997 eV, spread 0.011 (6.999)
mean inverse hole mass: 0.90 per electron mass, spread 0.10 (0.88)
mean inverse electron mass: 1.66 per electron mass, spread 0.02 (1.66)

Polymorph F4 at 750 K: F4-1 80%, F4-553 20%. That is 1.5 effective orderings, and DFT moved 11% of the weight.
volume: 28.65 Å³/atom, spread 0.16 (28.70)
r²SCAN+rVV10 gap: 4.972 eV, spread 0.019 (4.977)
r²SCAN+rVV10 direct gap: 4.972 eV, spread 0.019 (4.977)
gap in the hybrid: 7.005 eV, spread 0.021 (7.011)
mean inverse hole mass: 0.83 per electron mass, spread 0.19 (0.77)
mean inverse electron mass: 1.65 per electron mass, spread 0.03 (1.64)

Polymorph F4 at 900 K: F4-1 57%, F4-553 43%. That is 2.0 effective orderings, and DFT moved 12% of the weight.
volume: 28.75 Å³/atom, spread 0.20 (28.80)
r²SCAN+rVV10 gap: 4.983 eV, spread 0.024 (4.989)
r²SCAN+rVV10 direct gap: 4.983 eV, spread 0.024 (4.989)
gap in the hybrid: 7.017 eV, spread 0.026 (7.024)
mean inverse hole mass: 0.71 per electron mass, spread 0.24 (0.65)
mean inverse electron mass: 1.63 per electron mass, spread 0.04 (1.62)

Polymorph F4 at 1050 K: F4-553 64%, F4-1 36%. That is 1.9 effective orderings, and DFT moved 9.2% of the weight.
volume: 28.83 Å³/atom, spread 0.19 (28.87)
r²SCAN+rVV10 gap: 4.994 eV, spread 0.024 (4.998)
r²SCAN+rVV10 direct gap: 4.994 eV, spread 0.024 (4.998)
gap in the hybrid: 7.028 eV, spread 0.026 (7.033)
mean inverse hole mass: 0.61 per electron mass, spread 0.23 (0.56)
mean inverse electron mass: 1.61 per electron mass, spread 0.04 (1.60)

Polymorph F4 at 1200 K: F4-553 79%, F4-1 21%. That is 1.5 effective orderings, and DFT moved 5.6% of the weight.
volume: 28.89 Å³/atom, spread 0.16 (28.91)
r²SCAN+rVV10 gap: 5.001 eV, spread 0.020 (5.004)
r²SCAN+rVV10 direct gap: 5.001 eV, spread 0.020 (5.004)
gap in the hybrid: 7.036 eV, spread 0.022 (7.039)
mean inverse hole mass: 0.54 per electron mass, spread 0.20 (0.51)
mean inverse electron mass: 1.60 per electron mass, spread 0.04 (1.59)

Polymorph F4 at 1500 K: F4-553 92%, F4-1 7.6%. That is 1.2 effective orderings, and DFT moved 1.8% of the weight.
volume: 28.94 Å³/atom, spread 0.10 (28.95)
r²SCAN+rVV10 gap: 5.008 eV, spread 0.013 (5.008)
r²SCAN+rVV10 direct gap: 5.008 eV, spread 0.013 (5.008)
gap in the hybrid: 7.043 eV, spread 0.014 (7.044)
mean inverse hole mass: 0.47 per electron mass, spread 0.13 (0.46)
mean inverse electron mass: 1.58 per electron mass, spread 0.02 (1.58)

Polymorph F4 at 1800 K: F4-553 97%, F4-1 3.0%. That is 1.1 effective orderings, and DFT moved 0.7% of the weight.
volume: 28.96 Å³/atom, spread 0.07 (28.96)
r²SCAN+rVV10 gap: 5.010 eV, spread 0.008 (5.010)
r²SCAN+rVV10 direct gap: 5.010 eV, spread 0.008 (5.010)
gap in the hybrid: 7.046 eV, spread 0.009 (7.046)
mean inverse hole mass: 0.45 per electron mass, spread 0.08 (0.45)
mean inverse electron mass: 1.58 per electron mass, spread 0.01 (1.58)

Polymorph S1433, which is taken as one ordered structure:
volume: 29.48 Å³/atom
r²SCAN+rVV10 gap: 5.303 eV
r²SCAN+rVV10 direct gap: 5.303 eV
gap in the hybrid: 7.336 eV
mean inverse hole mass: 0.55 per electron mass
mean inverse electron mass: 0.86 per electron mass

Polymorph S1540, which is taken as one ordered structure:
volume: 29.26 Å³/atom
r²SCAN+rVV10 gap: 4.679 eV
r²SCAN+rVV10 direct gap: 4.689 eV
gap in the hybrid: 6.674 eV
mean inverse hole mass: 0.57 per electron mass
mean inverse electron mass: 1.41 per electron mass

Polymorph S1468, which is taken as one ordered structure, from its state S1489:
volume: 30.48 Å³/atom
r²SCAN+rVV10 gap: 5.275 eV
r²SCAN+rVV10 direct gap: 5.275 eV
gap in the hybrid: 7.188 eV
mean inverse hole mass: 0.83 per electron mass
mean inverse electron mass: 2.62 per electron mass

The average r²SCAN+rVV10 gap of polymorph F1 at 300 K, as each ordering's share times its value:
F1-22: 0.9214 × 5.044 = 4.6473
F1-1: 0.0763 × 5.029 = 0.3839
F1-100: 0.0022 × 5.060 = 0.0112
The sum is 5.0423 over shares of 0.9999, which gives 5.043 eV.

The average r²SCAN+rVV10 gap of polymorph F1 at 900 K, as each ordering's share times its value:
F1-100: 0.4053 × 5.060 = 2.0507
F1-552: 0.2639 × 5.078 = 1.3401
F1-1030: 0.1605 × 5.026 = 0.8067
F1-22: 0.1250 × 5.044 = 0.6305
F1-1777: 0.0398 × 4.923 = 0.1957
F1-1: 0.0055 × 5.029 = 0.0276
The sum is 5.0513 over shares of 0.9999, which gives 5.052 eV.

The average r²SCAN+rVV10 gap of polymorph F2 at 300 K, as each ordering's share times its value:
F2-9: 0.7113 × 4.989 = 3.5485
F2-1: 0.2824 × 4.822 = 1.3618
F2-160: 0.0063 × 4.760 = 0.0299
The sum is 4.9402 over shares of 1.0000, which gives 4.940 eV.

The average r²SCAN+rVV10 gap of polymorph F2 at 900 K, as each ordering's share times its value:
F2-160: 0.3824 × 4.760 = 1.8200
F2-269: 0.2873 × 4.711 = 1.3534
F2-9: 0.1161 × 4.989 = 0.5792
F2-446: 0.1131 × 4.800 = 0.5429
F2-404: 0.0994 × 4.739 = 0.4710
F2-1: 0.0017 × 4.822 = 0.0081
The sum is 4.7745 over shares of 0.9999, which gives 4.775 eV.

The average r²SCAN+rVV10 gap of polymorph F3 at 300 K, as each ordering's share times its value:
F3-11: 0.8372 × 4.689 = 3.9258
F3-1: 0.1520 × 4.673 = 0.7103
F3-223: 0.0108 × 4.679 = 0.0504
The sum is 4.6865 over shares of 1.0000, which gives 4.687 eV.

The average r²SCAN+rVV10 gap of polymorph F3 at 900 K, as each ordering's share times its value:
F3-307: 0.2703 × 4.538 = 1.2266
F3-223: 0.2631 × 4.679 = 1.2312
F3-547: 0.2069 × 4.467 = 0.9241
F3-484: 0.1866 × 4.569 = 0.8527
F3-11: 0.0721 × 4.689 = 0.3382
F3-1: 0.0010 × 4.673 = 0.0045
The sum is 4.5772 over shares of 1.0000, which gives 4.577 eV.

The average r²SCAN+rVV10 gap of polymorph F4 at 900 K, as each ordering's share times its value:
F4-1: 0.5728 × 4.962 = 2.8423
F4-553: 0.4272 × 5.011 = 2.1408
The sum is 4.9832 over shares of 1.0000, which gives 4.983 eV.

The mean density of states of polymorph F1 at 300 K, per eV and atom, every 0.2 eV from -8 eV, with each ordering's valence top or Fermi level at 0:
0.00 0.00 0.00 0.00 0.00 0.00 0.00 0.00 0.00 0.00 0.00 0.00 0.00 0.00 0.00 0.00 0.00 0.00 0.00 0.00 0.00 0.00 0.00 0.00 0.00 0.16 0.96 1.41 1.33 1.66 1.28 1.25 1.40 0.81 1.10 1.58 2.02 2.02 1.80 1.06 0.17 0.00 0.00 0.00 0.00 0.00 0.00 0.00 0.00 0.00 0.00 0.00 0.00 0.00 0.00 0.00 0.00 0.00 0.00 0.00 0.00 0.00 0.00 0.00 0.00 0.01 0.02 0.10 0.16 0.37 0.57

The mean density of states of polymorph F1 at 900 K, per eV and atom, every 0.2 eV from -8 eV, with each ordering's valence top or Fermi level at 0:
0.00 0.00 0.00 0.00 0.00 0.00 0.00 0.00 0.00 0.00 0.00 0.00 0.00 0.00 0.00 0.00 0.00 0.00 0.00 0.00 0.00 0.00 0.00 0.00 0.00 0.19 0.97 1.35 1.35 1.56 1.33 1.27 1.37 1.05 1.24 1.66 1.88 1.85 1.55 1.04 0.32 0.01 0.00 0.00 0.00 0.00 0.00 0.00 0.00 0.00 0.00 0.00 0.00 0.00 0.00 0.00 0.00 0.00 0.00 0.00 0.00 0.00 0.00 0.00 0.00 0.01 0.02 0.11 0.18 0.41 0.65

The mean density of states of polymorph F2 at 300 K, per eV and atom, every 0.2 eV from -8 eV, with each ordering's valence top or Fermi level at 0:
0.00 0.00 0.00 0.00 0.00 0.00 0.00 0.00 0.00 0.00 0.00 0.00 0.00 0.00 0.00 0.00 0.00 0.00 0.00 0.00 0.00 0.00 0.00 0.00 0.00 0.05 0.57 1.25 1.30 1.34 1.37 1.38 1.29 1.23 1.29 1.51 1.64 1.90 1.89 1.48 0.50 0.02 0.00 0.00 0.00 0.00 0.00 0.00 0.00 0.00 0.00 0.00 0.00 0.00 0.00 0.00 0.00 0.00 0.00 0.00 0.00 0.00 0.00 0.00 0.01 0.02 0.05 0.12 0.14 0.35 0.43

The mean density of states of polymorph F2 at 900 K, per eV and atom, every 0.2 eV from -8 eV, with each ordering's valence top or Fermi level at 0:
0.00 0.00 0.00 0.00 0.00 0.00 0.00 0.00 0.00 0.00 0.00 0.00 0.00 0.00 0.00 0.00 0.00 0.00 0.00 0.00 0.00 0.00 0.00 0.00 0.01 0.27 1.00 1.32 1.34 1.29 1.30 1.31 1.37 1.43 1.51 1.59 1.73 1.71 1.44 0.97 0.39 0.02 0.00 0.00 0.00 0.00 0.00 0.00 0.00 0.00 0.00 0.00 0.00 0.00 0.00 0.00 0.00 0.00 0.00 0.00 0.00 0.00 0.00 0.00 0.02 0.05 0.14 0.11 0.26 0.39 0.63

The mean density of states of polymorph F3 at 300 K, per eV and atom, every 0.2 eV from -8 eV, with each ordering's valence top or Fermi level at 0:
0.00 0.00 0.00 0.00 0.00 0.00 0.00 0.00 0.00 0.00 0.00 0.00 0.00 0.00 0.00 0.00 0.00 0.00 0.00 0.00 0.00 0.00 0.00 0.00 0.00 0.01 0.42 1.21 1.41 1.16 1.07 1.43 1.43 1.42 1.43 1.66 1.63 1.88 1.70 1.56 0.56 0.01 0.00 0.00 0.00 0.00 0.00 0.00 0.00 0.00 0.00 0.00 0.00 0.00 0.00 0.00 0.00 0.00 0.00 0.00 0.00 0.00 0.00 0.01 0.01 0.06 0.07 0.14 0.15 0.32 0.38

The mean density of states of polymorph F3 at 900 K, per eV and atom, every 0.2 eV from -8 eV, with each ordering's valence top or Fermi level at 0:
0.00 0.00 0.00 0.00 0.00 0.00 0.00 0.00 0.00 0.00 0.00 0.00 0.00 0.00 0.00 0.00 0.00 0.00 0.00 0.00 0.00 0.00 0.00 0.00 0.04 0.49 1.15 1.33 1.22 1.18 1.46 1.57 1.45 1.39 1.52 1.60 1.65 1.55 1.31 0.81 0.29 0.01 0.00 0.00 0.00 0.00 0.00 0.00 0.00 0.00 0.00 0.00 0.00 0.00 0.00 0.00 0.00 0.00 0.00 0.00 0.00 0.00 0.00 0.01 0.04 0.08 0.12 0.17 0.33 0.44 0.62

The mean density of states of polymorph F4 at 300 K, per eV and atom, every 0.2 eV from -8 eV, with each ordering's valence top or Fermi level at 0:
0.00 0.00 0.00 0.00 0.00 0.00 0.00 0.00 0.00 0.00 0.00 0.00 0.00 0.00 0.00 0.00 0.00 0.00 0.00 0.00 0.00 0.00 0.00 0.00 0.00 0.14 0.86 1.25 1.34 1.43 1.44 1.15 1.32 1.27 1.33 1.41 1.57 1.92 2.03 1.32 0.23 0.01 0.00 0.00 0.00 0.00 0.00 0.00 0.00 0.00 0.00 0.00 0.00 0.00 0.00 0.00 0.00 0.00 0.00 0.00 0.00 0.00 0.00 0.00 0.00 0.02 0.05 0.09 0.17 0.40 0.63

The mean density of states of polymorph F4 at 900 K, per eV and atom, every 0.2 eV from -8 eV, with each ordering's valence top or Fermi level at 0:
0.00 0.00 0.00 0.00 0.00 0.00 0.00 0.00 0.00 0.00 0.00 0.00 0.00 0.00 0.00 0.00 0.00 0.00 0.00 0.00 0.00 0.00 0.00 0.00 0.00 0.12 0.78 1.26 1.32 1.40 1.44 1.20 1.36 1.34 1.37 1.45 1.61 1.86 1.83 1.27 0.37 0.02 0.00 0.00 0.00 0.00 0.00 0.00 0.00 0.00 0.00 0.00 0.00 0.00 0.00 0.00 0.00 0.00 0.00 0.00 0.00 0.00 0.00 0.00 0.00 0.02 0.05 0.10 0.20 0.43 0.64

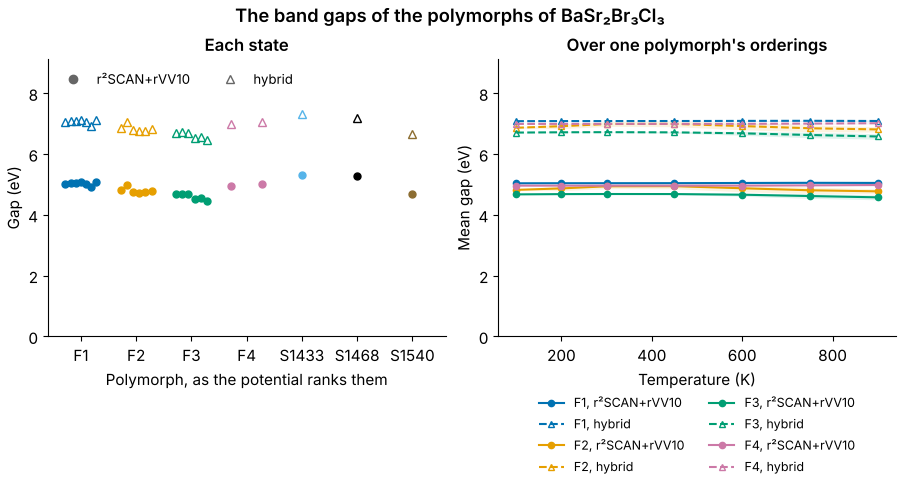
Left, the gaps of each polymorph's states that have DFT, with the hybrid's as triangles; in r²SCAN+rVV10 F1 has 4.92 to 5.09 eV, counting the cell that began quasirandom. Right, each polymorph with shared sites averaged over its own static orderings alone, with their spread shaded. In r²SCAN+rVV10 F1 has 5.04 eV at 300 K and 5.05 at 900 K; F2 has 4.94 eV at 300 K and 4.77 at 900 K; F3 has 4.69 eV at 300 K and 4.58 at 900 K; F4 has 4.96 eV at 300 K and 4.98 at 900 K.

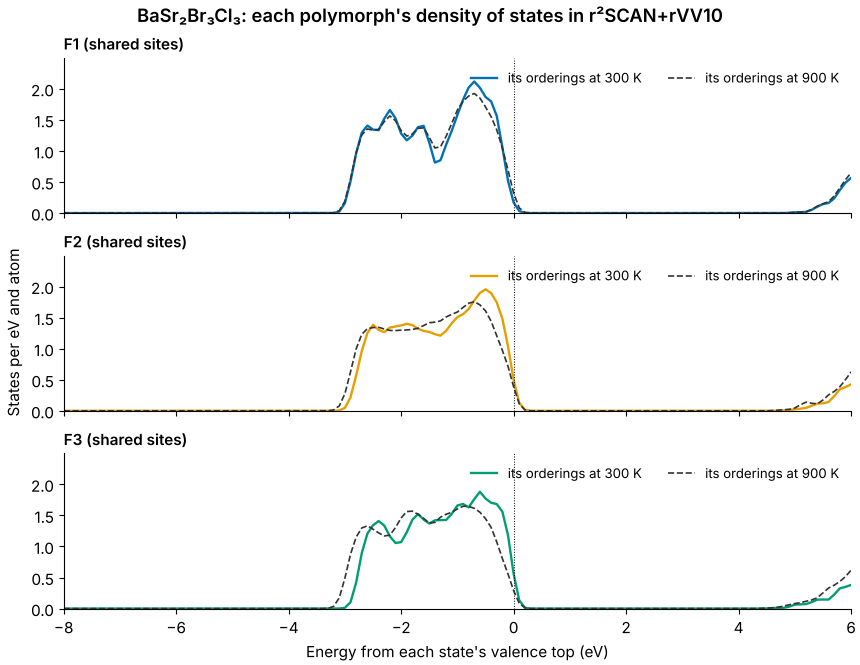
The density of states of F1, F2 and F3, the lowest 3 polymorphs in the potential at 300 K that have DFT. F1, F2 and F3 are each averaged over its own static orderings, as weighted at 300 and 900 K. Each state's valence top is put at 0, and each is smeared by 0.1 eV.
